# Local structure and the atoms' vibrations: CsAl3HgH12, polymorph F1

The nominal charges in CsAl3HgH12 are Cs +1, Al +3, Hg +2 and H -1.

The phonons here are calculated in the learned interatomic potential that was used for the structure search.

Total scattering and X-ray absorption fine structure see distances between atoms, blurred by vibration. Neighbours tend to move together, so the blur is less than their separate motions would give. For two atoms joined by the unit vector d, the mean square relative displacement is σ² = d·U₁·d + d·U₂·d − 2⟨(d·u₁)(d·u₂)⟩, where U is an atom's own mean square displacement and the last term is summed over all the phonons with their phases.

Polymorph F1 is an ensemble of orderings, and the values are those of ordering F1-1 (P1, 34 atoms) alone. It stands for 96% of the weight at 300 K, which is its own and that of any other orderings that weren't calculated and are assigned to it. It is periodic, so disorder among the sites isn't included.

## Polymorph F1

The phonons are the learned potential's, from a supercell of 3366 atoms and a mesh of 10×8×6 wave vectors. Distances are those of its static structure, with no thermal expansion.

### Near contacts

Each row is a set of contacts that symmetry makes equal, in the first shell of its two elements. Two elements are listed if their shortest distance is within 1.25 times the larger of their nearest-neighbour distances. A shell ends at the widest gap in their distances that begins within 1.35 times the shortest. σ² is in Å². The last column is the share of the two atoms' separate motion at 300 K that their moving together removes.

| Pair | Length (Å) | In the primitive cell | σ² at 20 K | σ² at 100 K | σ² at 200 K | σ² at 300 K | σ² at 450 K | σ² at 600 K | Correlation |
| --- | --- | --- | --- | --- | --- | --- | --- | --- | --- |
| H–H | 0.748 | 1 | 0.0078 | 0.0078 | 0.0078 | 0.0078 | 0.0078 | 0.0078 | 96% |
| H–H | 0.749 | 1 | 0.0078 | 0.0078 | 0.0078 | 0.0078 | 0.0078 | 0.0078 | 92% |
| Al–H | 1.627 | 1 | 0.0102 | 0.0102 | 0.0103 | 0.0103 | 0.0104 | 0.0107 | 68% |
| Al–H | 1.631 | 1 | 0.0104 | 0.0104 | 0.0104 | 0.0104 | 0.0106 | 0.0109 | 68% |
| Al–H | 1.652 | 1 | 0.0109 | 0.0109 | 0.0109 | 0.0109 | 0.0111 | 0.0115 | 67% |
| Al–H | 1.661 | 1 | 0.0111 | 0.0111 | 0.0111 | 0.0112 | 0.0114 | 0.0118 | 67% |
| Al–H | 1.683 | 1 | 0.0110 | 0.0110 | 0.0111 | 0.0113 | 0.0119 | 0.0126 | 58% |
| Al–H | 1.684 | 1 | 0.0110 | 0.0110 | 0.0112 | 0.0114 | 0.0119 | 0.0127 | 58% |
| Al–H | 1.686 | 1 | 0.0111 | 0.0111 | 0.0112 | 0.0115 | 0.0120 | 0.0128 | 60% |
| Al–H | 1.686 | 1 | 0.0111 | 0.0111 | 0.0112 | 0.0115 | 0.0120 | 0.0128 | 59% |
| Al–H | 1.712 | 1 | 0.0117 | 0.0117 | 0.0119 | 0.0122 | 0.0129 | 0.0138 | 58% |
| Al–H | 1.713 | 1 | 0.0117 | 0.0117 | 0.0119 | 0.0122 | 0.0129 | 0.0139 | 57% |
| Al–H | 1.713 | 1 | 0.0117 | 0.0117 | 0.0119 | 0.0122 | 0.0129 | 0.0138 | 56% |
| Al–H | 1.714 | 1 | 0.0117 | 0.0117 | 0.0119 | 0.0122 | 0.0129 | 0.0138 | 56% |
| Al–H | 1.716 | 1 | 0.0115 | 0.0116 | 0.0118 | 0.0122 | 0.0130 | 0.0141 | 62% |
| Al–H | 1.716 | 1 | 0.0115 | 0.0116 | 0.0118 | 0.0122 | 0.0129 | 0.0140 | 63% |
| Al–H | 1.725 | 1 | 0.0127 | 0.0127 | 0.0128 | 0.0130 | 0.0136 | 0.0146 | 63% |
| Al–H | 1.727 | 1 | 0.0118 | 0.0119 | 0.0121 | 0.0125 | 0.0133 | 0.0144 | 56% |
| Al–H | 1.730 | 1 | 0.0116 | 0.0117 | 0.0119 | 0.0123 | 0.0131 | 0.0142 | 54% |
| Al–H | 1.731 | 1 | 0.0128 | 0.0129 | 0.0130 | 0.0132 | 0.0138 | 0.0148 | 63% |
| Al–H | 1.732 | 1 | 0.0117 | 0.0117 | 0.0120 | 0.0124 | 0.0132 | 0.0143 | 53% |
| Al–H | 1.733 | 1 | 0.0122 | 0.0123 | 0.0125 | 0.0129 | 0.0138 | 0.0150 | 54% |
| Al–H | 1.733 | 1 | 0.0118 | 0.0118 | 0.0121 | 0.0125 | 0.0133 | 0.0145 | 54% |
| Al–H | 1.734 | 1 | 0.0118 | 0.0118 | 0.0121 | 0.0125 | 0.0133 | 0.0145 | 54% |
| Al–H | 1.736 | 1 | 0.0120 | 0.0121 | 0.0124 | 0.0128 | 0.0138 | 0.0151 | 54% |
| Al–H | 1.737 | 1 | 0.0119 | 0.0120 | 0.0122 | 0.0126 | 0.0134 | 0.0145 | 53% |
| Al–H | 1.738 | 1 | 0.0119 | 0.0120 | 0.0123 | 0.0126 | 0.0135 | 0.0146 | 53% |
| Al–H | 1.738 | 1 | 0.0119 | 0.0120 | 0.0122 | 0.0126 | 0.0134 | 0.0145 | 53% |
| Al–H | 1.739 | 1 | 0.0119 | 0.0120 | 0.0123 | 0.0127 | 0.0135 | 0.0146 | 53% |
| Al–H | 1.742 | 1 | 0.0125 | 0.0126 | 0.0129 | 0.0133 | 0.0142 | 0.0155 | 55% |
| Al–H | 1.744 | 1 | 0.0124 | 0.0125 | 0.0128 | 0.0133 | 0.0143 | 0.0157 | 61% |
| Al–H | 1.745 | 1 | 0.0129 | 0.0130 | 0.0131 | 0.0134 | 0.0141 | 0.0152 | 53% |
| Al–H | 1.751 | 1 | 0.0131 | 0.0131 | 0.0133 | 0.0136 | 0.0143 | 0.0154 | 53% |
| Al–H | 1.753 | 1 | 0.0131 | 0.0132 | 0.0134 | 0.0137 | 0.0145 | 0.0156 | 55% |
| Al–H | 1.759 | 1 | 0.0129 | 0.0130 | 0.0134 | 0.0139 | 0.0152 | 0.0168 | 60% |
| Al–H | 1.765 | 1 | 0.0135 | 0.0136 | 0.0138 | 0.0142 | 0.0150 | 0.0164 | 52% |
| Al–H | 1.773 | 1 | 0.0141 | 0.0141 | 0.0143 | 0.0147 | 0.0158 | 0.0173 | 59% |
| Al–H | 1.776 | 1 | 0.0141 | 0.0141 | 0.0144 | 0.0148 | 0.0158 | 0.0174 | 58% |
| Cs–H | 2.894 | 1 | 0.0190 | 0.0212 | 0.0252 | 0.0298 | 0.0374 | 0.0458 | 35% |
| Cs–H | 2.901 | 1 | 0.0190 | 0.0213 | 0.0255 | 0.0302 | 0.0380 | 0.0466 | 35% |
| Cs–H | 2.918 | 1 | 0.0193 | 0.0222 | 0.0271 | 0.0325 | 0.0415 | 0.0513 | 36% |
| Cs–H | 2.929 | 1 | 0.0195 | 0.0227 | 0.0281 | 0.0340 | 0.0437 | 0.0542 | 35% |
| Cs–H | 2.943 | 1 | 0.0242 | 0.0266 | 0.0309 | 0.0365 | 0.0464 | 0.0575 | 37% |
| Cs–H | 2.986 | 1 | 0.0261 | 0.0296 | 0.0358 | 0.0435 | 0.0568 | 0.0712 | 35% |
| Cs–H | 3.014 | 1 | 0.0163 | 0.0196 | 0.0252 | 0.0312 | 0.0406 | 0.0505 | 26% |
| Cs–H | 3.015 | 1 | 0.0165 | 0.0206 | 0.0273 | 0.0343 | 0.0452 | 0.0567 | 26% |
| Cs–H | 3.035 | 1 | 0.0140 | 0.0181 | 0.0248 | 0.0318 | 0.0426 | 0.0537 | 22% |
| Cs–H | 3.062 | 1 | 0.0144 | 0.0184 | 0.0251 | 0.0323 | 0.0432 | 0.0544 | 21% |
| Cs–H | 3.121 | 1 | 0.0500 | 0.0523 | 0.0638 | 0.0812 | 0.1115 | 0.1436 | 31% |
| Cs–H | 3.123 | 1 | 0.0396 | 0.0427 | 0.0524 | 0.0663 | 0.0904 | 0.1161 | 27% |
| Cs–H | 3.131 | 1 | 0.0385 | 0.0417 | 0.0525 | 0.0674 | 0.0928 | 0.1197 | 27% |
| Cs–H | 3.151 | 1 | 0.0524 | 0.0553 | 0.0684 | 0.0877 | 0.1211 | 0.1563 | 27% |
| Cs–H | 3.153 | 1 | 0.0282 | 0.0334 | 0.0424 | 0.0529 | 0.0707 | 0.0897 | 17% |
| Cs–H | 3.177 | 1 | 0.0295 | 0.0369 | 0.0489 | 0.0626 | 0.0851 | 0.1089 | 15% |
| Cs–H | 3.180 | 1 | 0.0285 | 0.0341 | 0.0437 | 0.0548 | 0.0734 | 0.0933 | 15% |
| Cs–H | 3.202 | 1 | 0.0299 | 0.0383 | 0.0516 | 0.0665 | 0.0910 | 0.1168 | 13% |
| Cs–H | 3.239 | 1 | 0.0706 | 0.0805 | 0.1148 | 0.1571 | 0.2251 | 0.2951 | 21% |
| Cs–H | 3.352 | 1 | 0.0706 | 0.0824 | 0.1203 | 0.1660 | 0.2390 | 0.3138 | 17% |
| Hg–H | 2.729 | 1 | 0.0222 | 0.0265 | 0.0332 | 0.0408 | 0.0532 | 0.0667 | 28% |
| Hg–H | 2.834 | 1 | 0.0278 | 0.0350 | 0.0458 | 0.0581 | 0.0786 | 0.1003 | 23% |
| Hg–H | 2.864 | 1 | 0.0215 | 0.0265 | 0.0342 | 0.0427 | 0.0564 | 0.0710 | 22% |
| Hg–H | 2.872 | 1 | 0.0216 | 0.0267 | 0.0345 | 0.0431 | 0.0571 | 0.0719 | 22% |
| Hg–H | 2.907 | 1 | 0.0166 | 0.0239 | 0.0345 | 0.0455 | 0.0623 | 0.0796 | 18% |
| Hg–H | 2.981 | 1 | 0.0293 | 0.0370 | 0.0488 | 0.0624 | 0.0847 | 0.1084 | 14% |
| Hg–H | 2.985 | 1 | 0.0392 | 0.0472 | 0.0678 | 0.0925 | 0.1321 | 0.1728 | 29% |
| Hg–H | 2.993 | 1 | 0.0416 | 0.0506 | 0.0742 | 0.1023 | 0.1468 | 0.1925 | 28% |
| Hg–H | 3.018 | 1 | 0.0272 | 0.0336 | 0.0440 | 0.0559 | 0.0754 | 0.0961 | 19% |
| Hg–H | 3.049 | 1 | 0.0273 | 0.0339 | 0.0446 | 0.0568 | 0.0768 | 0.0979 | 17% |
| Hg–H | 3.086 | 1 | 0.0593 | 0.0679 | 0.0954 | 0.1299 | 0.1856 | 0.2430 | 22% |
| Hg–H | 3.134 | 1 | 0.0308 | 0.0395 | 0.0528 | 0.0681 | 0.0932 | 0.1196 | 10% |
| Hg–H | 3.144 | 1 | 0.0310 | 0.0423 | 0.0590 | 0.0776 | 0.1077 | 0.1390 | 3% |
| Hg–H | 3.155 | 1 | 0.0306 | 0.0397 | 0.0536 | 0.0692 | 0.0949 | 0.1219 | 9% |
| Hg–H | 3.160 | 1 | 0.0151 | 0.0217 | 0.0315 | 0.0417 | 0.0572 | 0.0730 | 14% |
| Hg–H | 3.160 | 1 | 0.0602 | 0.0706 | 0.1008 | 0.1380 | 0.1978 | 0.2592 | 18% |
| Hg–H | 3.178 | 1 | 0.0312 | 0.0423 | 0.0590 | 0.0776 | 0.1075 | 0.1388 | 3% |
| Hg–Hg | 3.406 | 1 | 0.0052 | 0.0176 | 0.0346 | 0.0518 | 0.0776 | 0.1034 | 33% |
| Hg–Hg | 3.430 | 1 | 0.0055 | 0.0188 | 0.0370 | 0.0554 | 0.0830 | 0.1106 | 31% |

Where a shell is narrow, a measurement sees its thermal σ² and the static variance of its lengths added together. By kind, and split at any gap of over 0.2 Å, these are:

| Pair | Contacts in the primitive cell | Mean length (Å) | Static variance (Å²) | Thermal σ² at 20 K (Å²) | At 300 K | Range of lengths (Å) | Range of σ² at 300 K |
| --- | --- | --- | --- | --- | --- | --- | --- |
| H–H | 2 | 0.748 | 0.0000 | 0.0078 | 0.0078 | 0.748 to 0.749 | 0.0078 to 0.0078 |
| Al–H | 36 | 1.720 | 0.0013 | 0.0120 | 0.0125 | 1.627 to 1.776 | 0.0103 to 0.0148 |
| Cs–H | 20 | 3.076 | 0.0152 | 0.0313 | 0.0599 | 2.894 to 3.352 | 0.0298 to 0.1660 |
| Hg–H | 17 | 3.015 | 0.0175 | 0.0313 | 0.0707 | 2.729 to 3.178 | 0.0408 to 0.1380 |
| Hg–Hg | 2 | 3.418 | 0.0001 | 0.0054 | 0.0536 | 3.406 to 3.430 | 0.0518 to 0.0554 |

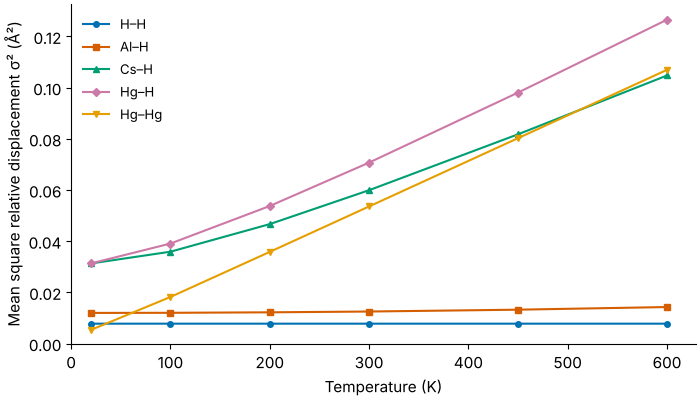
The mean σ² of each kind of near contact in F1. A stiff bond has a small value that rises slowly.

### Pair distribution

Every pair within 13.5 Å adds a Gaussian of variance σ² at its distance. With ρᵢⱼ(r) the pairs of two elements per Å and per atom, each counted from both of its atoms, ρ the atoms per Å³ and w an element's weight, G(r) = Σ wᵢ·wⱼ·ρᵢⱼ(r)/(⟨w⟩²·r) − 4πr·ρ. Here ρ = 1/12.264. For X-rays w is taken as the atomic number. At 300 K, in 1/Å²:

| r (Å) | X-rays |
| --- | --- |
| 1.20 | −1.23 |
| 1.30 | −1.33 |
| 1.40 | −1.42 |
| 1.50 | −1.45 |
| 1.60 | −1.35 |
| 1.70 | −1.29 |
| 1.80 | −1.50 |
| 1.90 | −1.82 |
| 2.00 | −2.02 |
| 2.10 | −2.14 |
| 2.20 | −2.23 |
| 2.30 | −2.31 |
| 2.40 | −2.38 |
| 2.50 | −2.41 |
| 2.60 | −2.23 |
| 2.70 | −2.06 |
| 2.80 | −2.21 |
| 2.90 | −2.02 |
| 3.00 | −1.53 |
| 3.10 | −0.36 |
| 3.20 | 0.97 |
| 3.30 | 1.33 |
| 3.40 | 1.95 |
| 3.50 | 3.50 |
| 3.60 | 5.53 |
| 3.70 | 7.14 |
| 3.80 | 7.31 |
| 3.90 | 5.54 |
| 4.00 | 2.57 |
| 4.10 | −0.19 |
| 4.20 | −2.00 |
| 4.30 | −2.97 |
| 4.40 | −3.22 |
| 4.50 | −2.78 |
| 4.60 | −1.84 |
| 4.70 | −0.69 |
| 4.80 | 0.32 |
| 4.90 | 0.54 |
| 5.00 | −0.19 |
| 5.10 | −1.07 |
| 5.20 | −1.56 |
| 5.30 | −1.58 |
| 5.40 | −1.28 |
| 5.50 | −0.86 |
| 5.60 | −0.42 |
| 5.70 | −0.01 |
| 5.80 | 0.03 |
| 5.90 | −0.60 |
| 6.00 | −1.68 |
| 6.10 | −2.72 |
| 6.20 | −3.25 |
| 6.30 | −3.03 |
| 6.40 | −2.24 |
| 6.50 | −1.09 |
| 6.60 | 0.23 |
| 6.70 | 1.27 |
| 6.80 | 1.78 |
| 6.90 | 1.68 |
| 7.00 | 1.00 |
| 7.10 | 0.15 |
| 7.20 | −0.25 |
| 7.30 | 0.03 |
| 7.40 | 0.82 |
| 7.50 | 1.88 |
| 7.60 | 2.93 |
| 7.70 | 3.66 |
| 7.80 | 3.86 |
| 7.90 | 3.24 |
| 8.00 | 1.68 |

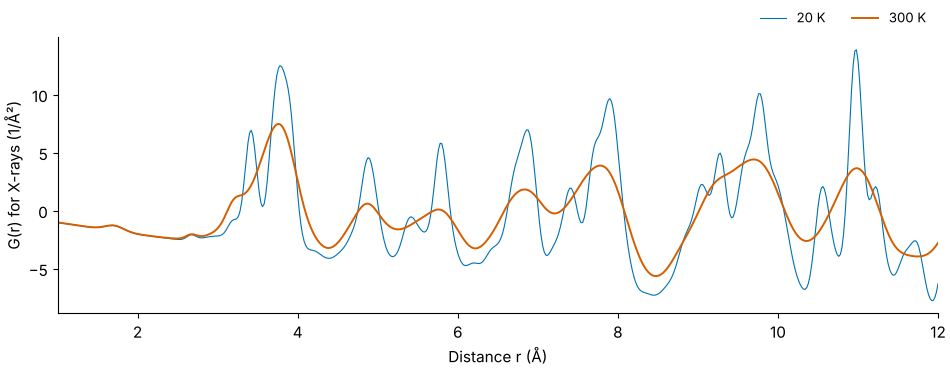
The reduced pair distribution function of F1 at 20 and 300 K, weighted for X-rays. The peaks' widths come from harmonic vibration alone, with no instrument's blur.

### Kinetic energies and isotopes

An atom's kinetic energy K is half of its share of every mode's energy, and its mean force constant is its mass times its mean square angular frequency. K exceeds the classical 3kT/2 by an amount that, when hot, goes as the force constant over the mass, so among one element's sites the stiffest draws the heavy isotopes most. Modes too soft to count elsewhere are given their classical energy here. For a nominal isotope one unit heavier than the element's mean mass m, whether or not it has one, ln β = (K/kT − 3/2)/(m + 1), to first order in the mass. For the first site below at 300 K that is (110.221/25.852 − 1.5)/(1.01 + 1) = 1376.26×10⁻³. Between two phases at equilibrium the difference of their 1000 ln β is the vibrational part of the fractionation, per thousand. In the heaviest elements the nucleus's size matters more.

| Element | Atoms | Nearest neighbour (Å) | K at 20 K (meV) | K at 300 K | K at 600 K | Force constant (N/m) | 1000 ln β at 300 K | At 600 K |
| --- | --- | --- | --- | --- | --- | --- | --- | --- |
| H | 1 | 1.753 | 108.260 | 110.221 | 124.620 | 87 | 1376.26 | 453.32 |
| H | 1 | 0.749 | 88.493 | 104.136 | 133.921 | 187 | 1259.04 | 542.90 |
| H | 1 | 1.652 | 92.102 | 96.162 | 115.482 | 71 | 1105.44 | 365.30 |
| H | 1 | 1.627 | 92.819 | 97.198 | 116.830 | 75 | 1125.39 | 378.28 |
| H | 1 | 1.712 | 107.157 | 109.814 | 125.435 | 92 | 1368.43 | 461.17 |
| H | 1 | 1.713 | 107.090 | 109.743 | 125.372 | 91 | 1367.05 | 460.56 |
| H | 1 | 1.733 | 101.288 | 104.451 | 121.481 | 84 | 1265.12 | 423.09 |
| H | 1 | 1.683 | 106.889 | 109.819 | 125.942 | 94 | 1368.52 | 466.05 |
| H | 1 | 1.684 | 106.977 | 109.902 | 125.999 | 94 | 1370.11 | 466.60 |
| H | 1 | 1.716 | 102.096 | 105.354 | 122.497 | 87 | 1282.50 | 432.87 |
| H | 1 | 1.725 | 109.556 | 111.547 | 125.793 | 90 | 1401.81 | 464.62 |
| H | 1 | 0.749 | 89.838 | 104.666 | 134.130 | 187 | 1269.25 | 544.91 |
| H | 1 | 1.745 | 108.663 | 110.614 | 124.957 | 88 | 1383.83 | 456.56 |
| H | 1 | 0.748 | 88.508 | 104.280 | 134.118 | 188 | 1261.82 | 544.80 |
| H | 1 | 1.714 | 107.444 | 110.039 | 125.563 | 92 | 1372.75 | 462.40 |
| H | 1 | 1.631 | 91.967 | 96.370 | 116.117 | 74 | 1109.44 | 371.42 |
| H | 1 | 1.661 | 92.371 | 96.126 | 115.175 | 70 | 1104.75 | 362.34 |
| H | 1 | 1.713 | 107.515 | 110.112 | 125.634 | 92 | 1374.16 | 463.08 |
| H | 1 | 1.742 | 99.797 | 102.966 | 120.180 | 80 | 1236.50 | 410.55 |
| H | 1 | 1.686 | 106.668 | 109.567 | 125.686 | 93 | 1363.67 | 463.58 |
| H | 1 | 1.686 | 106.699 | 109.594 | 125.700 | 93 | 1364.19 | 463.72 |
| H | 1 | 1.716 | 103.564 | 106.608 | 123.335 | 88 | 1306.66 | 440.94 |
| H | 1 | 1.731 | 110.356 | 112.308 | 126.368 | 91 | 1416.46 | 470.15 |
| H | 1 | 0.748 | 87.763 | 103.940 | 133.922 | 188 | 1255.26 | 542.92 |
| Al | 1 | 1.652 | 28.074 | 47.744 | 82.760 | 242 | 12.39 | 3.60 |
| Al | 1 | 1.627 | 27.711 | 47.463 | 82.589 | 235 | 12.01 | 3.48 |
| Al | 1 | 1.686 | 28.143 | 47.453 | 82.525 | 231 | 11.99 | 3.43 |
| Al | 1 | 1.661 | 28.253 | 47.811 | 82.794 | 244 | 12.49 | 3.62 |
| Al | 1 | 1.631 | 27.515 | 47.381 | 82.540 | 233 | 11.89 | 3.44 |
| Al | 1 | 1.683 | 28.131 | 47.432 | 82.509 | 230 | 11.96 | 3.42 |
| Cs | 1 | 2.918 | 5.264 | 39.042 | 77.690 | 28 | 0.08 | 0.02 |
| Cs | 1 | 2.894 | 5.434 | 39.057 | 77.697 | 30 | 0.08 | 0.02 |
| Hg | 1 | 2.729 | 4.048 | 38.899 | 77.617 | 19 | 0.02 | 0.01 |
| Hg | 1 | 2.834 | 3.955 | 38.889 | 77.612 | 18 | 0.02 | 0.01 |

## Limits

As a test, six supercells were drawn from the harmonic phonons' own distribution of displacements, with zero-point motion. This is the rms force that the harmonic constants miss in them, as a share of the whole, at the first of 100, 300 and 600 K where it passes 40%. The test's supercell is smaller than the phonons', and has harmonic constants of its own. A large share need not shift an element's mean frequency much.

| T (K) | All atoms of F1 | H | Al | Cs | Hg |
| --- | --- | --- | --- | --- | --- |
| 100 | 72% | 78% | 42% | 46% | 33% |

The motion is harmonic, so the peaks are symmetric. These values have no error bar of their own. In F1 72% of the rms force at 100 K isn't harmonic, so its values at that temperature and above are rough. No separate long-range electric term is added to the phonons, so the splitting of longitudinal from transverse optical modes is missing at Γ and rough near it. The Cs–H shell has no clear end, as the next distance after 3.352 Å is 3.592 Å. A shell ends at the widest gap in its distances that begins within 1.35 times the shortest. For loose contacts a small change of structure can move that end far, so their counts and means can't be compared between polymorphs. The Hg–H contacts stop at 3.178 Å, and the next is at 3.577 Å. No G(r) is given for neutrons, since the mean scattering length that divides it is near zero or isn't tabulated. Hydrogen's ln β is rough, since it is first order in a mass that doubles.
